# The search for the structures of Li20Zr2Ti

Li20Zr2Ti is treated as an alloy, with no charges. A search relaxed 32658 starts, in cells of up to 46 atoms, and found 3155 distinct states, numbered from the lowest. These energies come from a learned interatomic potential, not from DFT, and are for static structures at zero pressure. They are in meV per atom above the lowest state. A structure is given by its space group, its conventional cell in Å and degrees, and one atom of each site, with its Wyckoff position and fractional coordinates. Wave vectors and meshes refer to the primitive cell that was calculated, which isn't always the one printed. An atom's neighbours are those within 1.2 times the distance of its nearest, with each distance scaled by the two atoms' covalent radii, and any within the sum of those radii.

## The course of the search

Of the states, 8 lie within 5 meV/atom of the lowest, 110 within 10, 438 within 25, 1250 within 50 and 1949 within 100. After the first search, 3 more lineages each began from starts of their own, and then all were merged. Before the merger the first search ended at 0.0 meV/atom, and the others at 0.0, 0.0 and 0.0. No start reached the lowest state directly: it came from changing or reordering another. Within 50 meV/atom of it, starts reached 1249 states, 717 of them only once and 168 twice. By the Chao1 estimate about 1519 more in that range were missed.

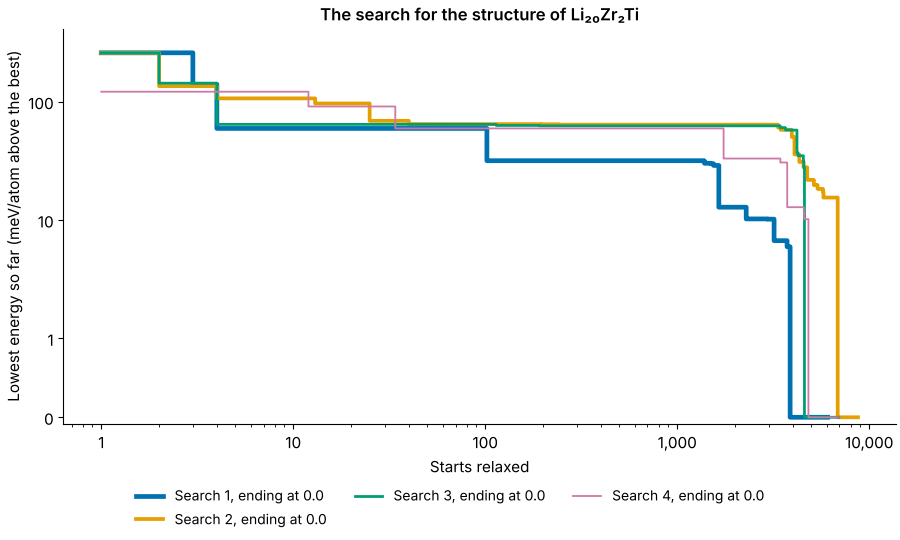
The lowest energy against the number of starts in 4 independent searches, which ended at 0.0, 0.0, 0.0 and 0.0 meV/atom above the lowest state. They were then merged, and 3,960 more starts, not shown, found nothing lower. The energy axis is linear up to 1 meV/atom and logarithmic above.

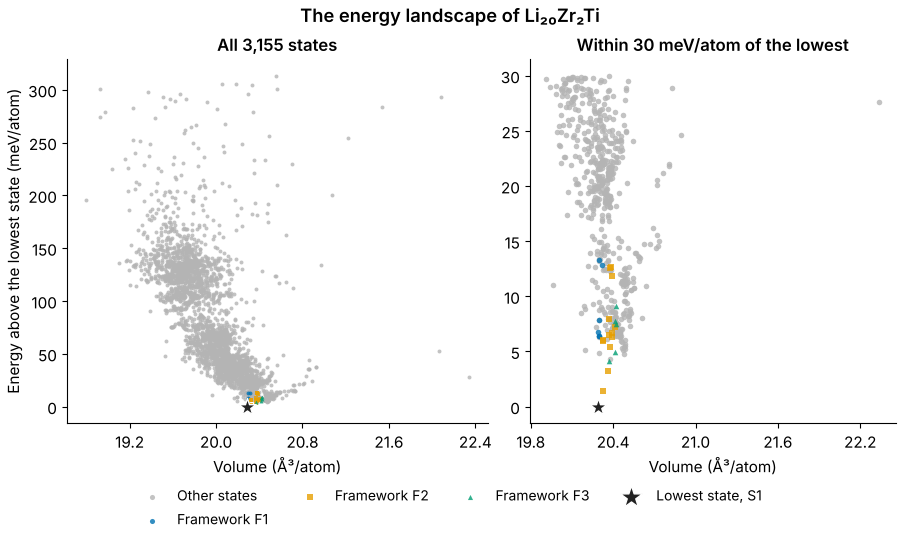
The energy and volume of the 3,155 states that the search relaxed fully, of which 560 lie within 30 meV/atom of the lowest. The lowest, S1, has space group P1 and 20.29 Å³/atom. Only the lower starts were followed to the end, so high states are under-counted. A framework's colour marks any state that loosely matches its geometry, in a cell of any size.

## The low-lying structures

S1, with 23 atoms in the cell that was calculated:
P1; a 3.050, b 3.050, c 50.195, α 91.7, β 91.7, γ 90.0
Li 0.624 0.025 0.040
Li 0.322 0.713 0.429
Li 0.279 0.672 0.342
Li 0.884 0.276 0.559
Li 0.146 0.545 0.083
Li 0.534 0.935 0.860
Li 0.801 0.193 0.386
Li 0.405 0.799 0.602
Li 0.712 0.110 0.212
Li 0.968 0.369 0.731
Li 0.364 0.755 0.515
Li 0.843 0.233 0.472
Li 0.756 0.151 0.299
Li 0.234 0.631 0.256
Li 0.925 0.322 0.645
Li 0.447 0.846 0.688
Li 0.190 0.588 0.169
Li 0.668 0.067 0.125
Li 0.012 0.414 0.818
Li 0.490 0.892 0.775
Zr 0.100 0.501 0.992
Zr 0.059 0.460 0.909
Ti 0.579 0.981 0.950
Li has 12 neighbours at 3.03–3.26 Å; Zr has 8 neighbours at 2.99–3.05 Å; Ti has 12 neighbours at 2.99–3.05 Å.
Volume 20.29 Å³/atom. Energy 0.0 meV/atom.

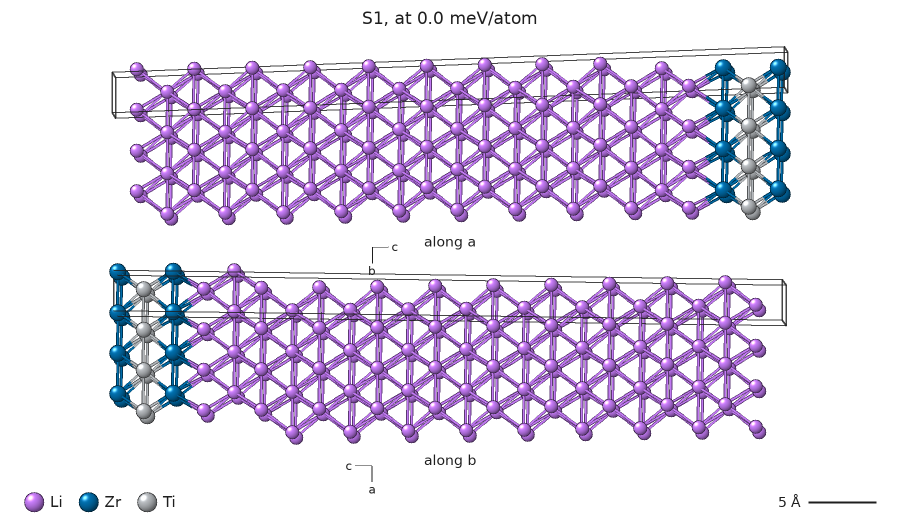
S1, at 0.0 meV/atom, seen along a (above) and along b (below), with its conventional cell outlined.

S2, with 46 atoms in the cell that was calculated:
P1; a 3.062, b 5.858, c 54.001, α 90.1, β 90.0, γ 105.1
Li 0.770 0.617 0.054
Li 0.628 0.364 0.702
Li 0.325 0.735 0.226
Li 0.887 0.852 0.104
Li 0.812 0.715 0.830
Li 0.154 0.386 0.095
Li 0.100 0.297 0.312
Li 0.021 0.148 0.745
Li 0.220 0.542 0.363
Li 0.937 0.952 0.182
Li 0.417 0.934 0.788
Li 0.967 0.040 0.666
Li 0.000 0.110 0.450
Li 0.176 0.465 0.580
Li 0.609 0.325 0.406
Li 0.391 0.895 0.493
Li 0.571 0.252 0.623
Li 0.549 0.181 0.839
Li 0.052 0.217 0.529
Li 0.712 0.515 0.269
Li 0.494 0.066 0.060
Li 0.361 0.825 0.709
Li 0.053 0.197 0.233
Li 0.548 0.174 0.139
Li 0.277 0.632 0.147
Li 0.444 0.002 0.572
Li 0.830 0.760 0.320
Li 0.755 0.612 0.753
Li 0.490 0.079 0.356
Li 0.665 0.416 0.190
Li 0.150 0.392 0.796
Li 0.233 0.576 0.659
Li 0.270 0.647 0.442
Li 0.937 0.951 0.881
Li 0.880 0.862 0.399
Li 0.660 0.432 0.486
Li 0.838 0.789 0.615
Li 0.210 0.502 0.875
Li 0.782 0.680 0.536
Li 0.441 0.979 0.276
Zr 0.377 0.830 0.006
Zr 0.594 0.266 0.921
Zr 0.113 0.302 0.014
Zr 0.330 0.738 0.929
Ti 0.715 0.507 0.971
Ti 0.992 0.061 0.964
Li has 12 neighbours at 2.98–3.25 Å; Zr has 8 or 9 neighbours at 3.01–3.11 Å (uncounted ones from 3.18, among them Li); Ti has 12 neighbours at 2.97–3.16 Å.
Volume 20.32 Å³/atom. Energy +1.4 meV/atom.

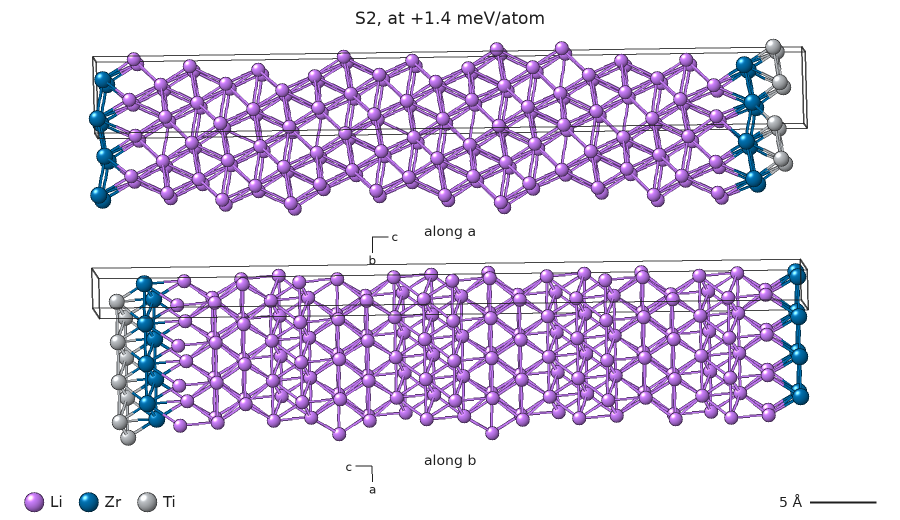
S2, at +1.4 meV/atom, seen along a (above) and along b (below), with its conventional cell outlined.

S3, with 46 atoms in the cell that was calculated:
P1; a 3.041, b 5.868, c 54.345, α 90.9, β 90.8, γ 104.9
Li 0.202 0.723 0.165
Li 0.532 0.438 0.295
Li 0.963 0.458 0.734
Li 0.863 0.954 0.290
Li 0.796 0.054 0.943
Li 0.315 0.146 0.770
Li 0.970 0.297 0.419
Li 0.443 0.364 0.907
Li 0.202 0.067 0.468
Li 0.418 0.281 0.986
Li 0.717 0.003 0.647
Li 0.922 0.190 0.159
Li 0.671 0.735 0.072
Li 0.341 0.228 0.692
Li 0.822 0.137 0.863
Li 0.935 0.373 0.813
Li 0.189 0.655 0.249
Li 0.258 0.998 0.381
Li 0.043 0.508 0.029
Li 0.571 0.495 0.122
Li 0.844 0.944 0.208
Li 0.499 0.183 0.249
Li 0.598 0.528 0.377
Li 0.903 0.219 0.339
Li 0.065 0.590 0.950
Li 0.583 0.683 0.777
Li 0.552 0.789 0.426
Li 0.175 0.827 0.900
Li 0.876 0.524 0.465
Li 0.690 0.817 0.993
Li 0.434 0.454 0.642
Li 0.692 0.917 0.727
Li 0.946 0.271 0.079
Li 0.070 0.695 0.683
Li 0.556 0.601 0.856
Li 0.203 0.910 0.820
Li 0.549 0.424 0.202
Li 0.227 0.744 0.334
Li 0.318 0.044 0.036
Li 0.297 0.962 0.116
Zr 0.827 0.301 0.517
Zr 0.805 0.229 0.594
Zr 0.552 0.774 0.510
Zr 0.076 0.757 0.602
Ti 0.173 0.989 0.552
Ti 0.457 0.542 0.559
Li has 11 to 13 neighbours at 2.89–3.46 Å; Zr has 8 or 9 neighbours at 2.99–3.13 Å (uncounted ones from 3.13); Ti has 12 neighbours at 2.98–3.15 Å.
Volume 20.37 Å³/atom. Energy +3.3 meV/atom.

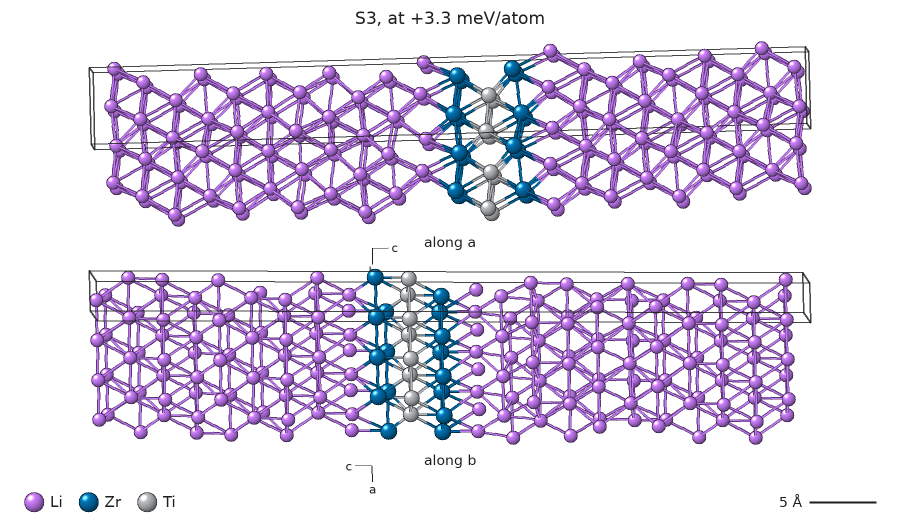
S3, at +3.3 meV/atom, seen along a (above) and along b (below), with its conventional cell outlined.

S4, with 46 atoms in the cell that was calculated:
P1; a 3.035, b 5.875, c 54.390, α 89.4, β 89.9, γ 75.1
Li 0.458 0.541 0.181
Li 0.894 0.653 0.303
Li 0.144 0.025 0.741
Li 0.615 0.187 0.310
Li 0.902 0.599 0.920
Li 0.419 0.498 0.747
Li 0.766 0.829 0.440
Li 0.626 0.132 0.914
Li 0.149 0.056 0.482
Li 0.521 0.382 0.963
Li 0.944 0.456 0.656
Li 0.065 0.324 0.137
Li 0.275 0.889 0.051
Li 0.532 0.249 0.700
Li 0.007 0.357 0.870
Li 0.042 0.273 0.790
Li 0.507 0.438 0.260
Li 0.655 0.081 0.389
Li 0.148 0.142 0.004
Li 0.670 0.109 0.094
Li 0.723 0.007 0.174
Li 0.234 0.972 0.267
Li 0.377 0.619 0.396
Li 0.275 0.867 0.346
Li 0.116 0.223 0.217
Li 0.762 0.805 0.784
Li 0.037 0.299 0.432
Li 0.282 0.825 0.877
Li 0.425 0.512 0.476
Li 0.247 0.901 0.957
Li 0.174 0.957 0.659
Li 0.327 0.794 0.131
Li 0.533 0.370 0.045
Li 0.796 0.722 0.703
Li 0.663 0.048 0.834
Li 0.386 0.581 0.827
Li 0.848 0.757 0.224
Li 0.996 0.401 0.353
Li 0.877 0.671 0.004
Li 0.932 0.577 0.088
Zr 0.803 0.746 0.522
Zr 0.582 0.182 0.607
Zr 0.541 0.269 0.529
Zr 0.323 0.704 0.612
Ti 0.199 0.952 0.565
Ti 0.928 0.495 0.571
Li has 4 to 13 neighbours at 2.84–3.48 Å (uncounted ones from 3.04); Zr has 8 or 9 neighbours at 2.92–3.12 Å (uncounted ones from 3.12); Ti has 12 neighbours at 2.92–3.10 Å.
Volume 20.37 Å³/atom. Energy +4.2 meV/atom.

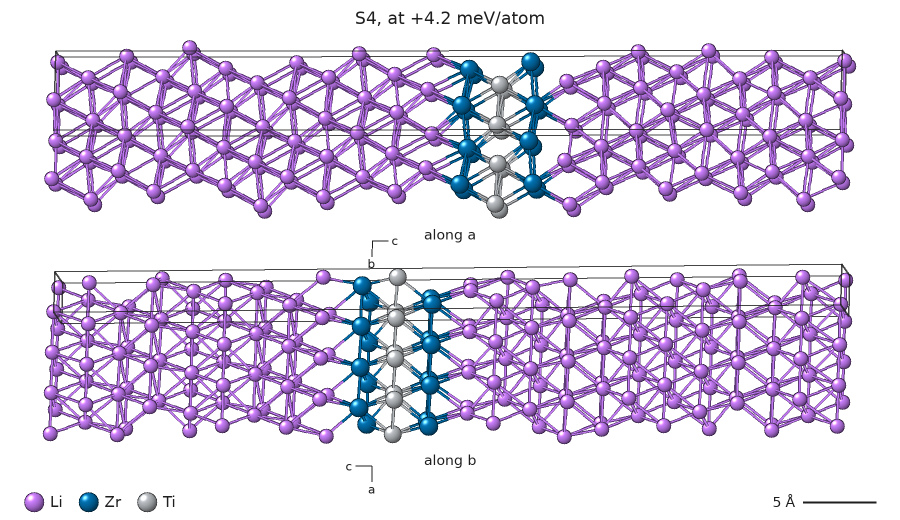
S4, at +4.2 meV/atom, seen along a (above) and along b (below), with its conventional cell outlined.

S5, with 46 atoms in the cell that was calculated:
P1; a 3.079, b 4.991, c 61.014, α 90.0, β 88.6, γ 90.0
Li 0.959 0.036 0.420
Li 0.999 0.037 0.333
Li 0.395 0.539 0.579
Li 0.133 0.056 0.075
Li 0.742 0.052 0.852
Li 0.480 0.036 0.376
Li 0.890 0.040 0.593
Li 0.552 0.545 0.233
Li 0.297 0.548 0.751
Li 0.727 0.555 0.881
Li 0.925 0.037 0.506
Li 0.434 0.537 0.492
Li 0.507 0.538 0.319
Li 0.028 0.541 0.276
Li 0.365 0.043 0.636
Li 0.842 0.046 0.679
Li 0.091 0.051 0.161
Li 0.117 0.554 0.103
Li 0.248 0.551 0.837
Li 0.793 0.048 0.766
Li 0.948 0.536 0.449
Li 0.987 0.536 0.362
Li 0.409 0.038 0.549
Li 0.638 0.557 0.059
Li 0.596 0.552 0.146
Li 0.466 0.537 0.406
Li 0.871 0.542 0.622
Li 0.568 0.047 0.204
Li 0.316 0.047 0.722
Li 0.222 0.056 0.896
Li 0.918 0.537 0.535
Li 0.440 0.036 0.463
Li 0.522 0.040 0.290
Li 0.045 0.044 0.247
Li 0.347 0.545 0.665
Li 0.821 0.547 0.708
Li 0.073 0.548 0.189
Li 0.612 0.054 0.118
Li 0.267 0.050 0.809
Li 0.771 0.549 0.794
Zr 0.179 0.058 0.981
Zr 0.162 0.557 0.013
Zr 0.204 0.557 0.927
Zr 0.655 0.057 0.028
Ti 0.699 0.057 0.940
Ti 0.684 0.558 0.968
Li has 12 neighbours at 3.04–3.23 Å; Zr has 10 or 12 neighbours at 2.94–3.25 Å (uncounted ones from 3.19); Ti has 10 or 12 neighbours at 2.94–3.14 Å (uncounted ones from 3.06, among them Li).
Volume 20.38 Å³/atom. Energy +4.4 meV/atom.

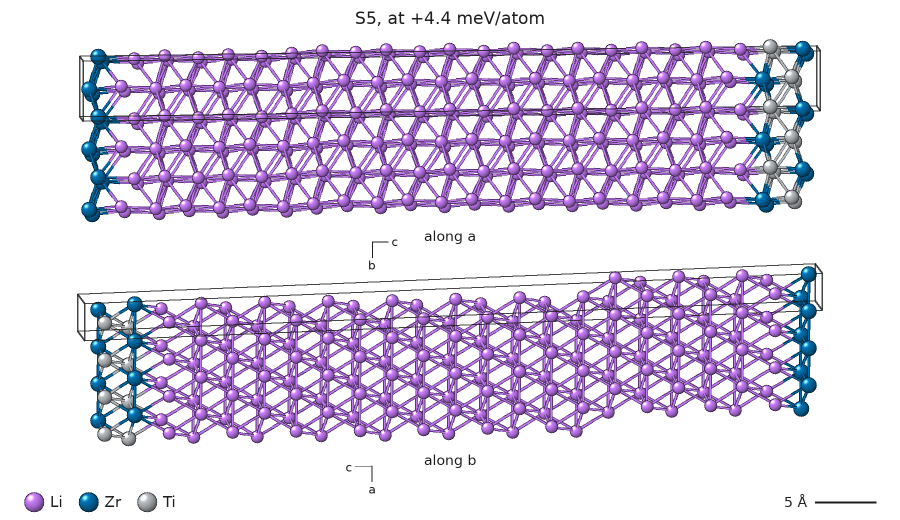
S5, at +4.4 meV/atom, seen along a (above) and along b (below), with its conventional cell outlined.

S6, with 23 atoms in the cell that was calculated:
P1; a 3.068, b 3.068, c 57.771, α 90.0, β 90.0, γ 120.0
Li 0.244 0.829 0.615
Li 0.878 0.101 0.177
Li 0.871 0.140 0.831
Li 0.217 0.818 0.788
Li 0.558 0.441 0.221
Li 0.535 0.439 0.047
Li 0.528 0.450 0.961
Li 0.871 0.102 0.090
Li 0.859 0.121 0.917
Li 0.574 0.458 0.398
Li 0.238 0.831 0.701
Li 0.894 0.160 0.745
Li 0.195 0.796 0.874
Li 0.538 0.433 0.134
Li 0.909 0.166 0.658
Li 0.246 0.801 0.442
Li 0.579 0.488 0.572
Li 0.582 0.477 0.485
Li 0.246 0.815 0.529
Li 0.865 0.111 0.004
Zr 0.231 0.780 0.267
Zr 0.235 0.784 0.352
Ti 0.567 0.449 0.310
Li has 12 neighbours at 3.04–3.22 Å; Zr has 9 neighbours at 3.01–3.07 Å; Ti has 12 neighbours at 3.01–3.07 Å.
Volume 20.48 Å³/atom. Energy +4.7 meV/atom.

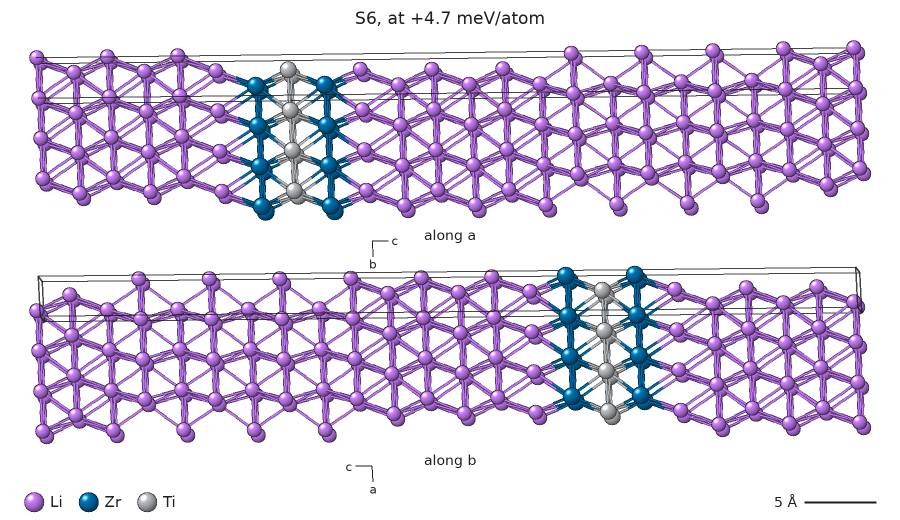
S6, at +4.7 meV/atom, seen along a (above) and along b (below), with its conventional cell outlined.

S7, with 46 atoms in the cell that was calculated:
Cm; a 4.306, b 4.306, c 100.714, α 90.0, β 90.0, γ 90.0
Li 2a 0.523 0.000 0.318
Li 2a 0.016 0.000 0.076
Li 2a 0.530 0.000 0.925
Li 2a 0.531 0.000 0.405
Li 2a 0.036 0.000 0.600
Li 2a 0.041 0.000 0.513
Li 2a 0.539 0.000 0.491
Li 2a 0.019 0.000 0.033
Li 2a 0.525 0.000 0.968
Li 2a 0.531 0.000 0.709
Li 2a 0.527 0.000 0.362
Li 2a 0.530 0.000 0.882
Li 2a 0.535 0.000 0.448
Li 2a 0.041 0.000 0.556
Li 2a 0.528 0.000 0.839
Li 2a 0.516 0.000 0.232
Li 2a 0.527 0.000 0.796
Li 2a 0.529 0.000 0.752
Li 2a 0.519 0.000 0.275
Li 2a 0.022 0.000 0.990
Li 2a 0.021 0.000 0.297
Li 2a 0.516 0.000 0.097
Li 2a 0.030 0.000 0.904
Li 2a 0.029 0.000 0.383
Li 2a 0.533 0.000 0.621
Li 2a 0.541 0.000 0.535
Li 2a 0.037 0.000 0.470
Li 2a 0.517 0.000 0.055
Li 2a 0.028 0.000 0.947
Li 2a 0.031 0.000 0.688
Li 2a 0.025 0.000 0.340
Li 2a 0.029 0.000 0.860
Li 2a 0.033 0.000 0.426
Li 2a 0.539 0.000 0.578
Li 2a 0.028 0.000 0.817
Li 2a 0.015 0.000 0.211
Li 2a 0.028 0.000 0.774
Li 2a 0.031 0.000 0.730
Li 2a 0.017 0.000 0.254
Li 2a 0.520 0.000 0.011
Zr 2a 0.032 0.000 0.646
Zr 2a 0.016 0.000 0.121
Zr 2a 0.515 0.000 0.187
Zr 2a 0.515 0.000 0.144
Ti 2a 0.532 0.000 0.666
Ti 2a 0.015 0.000 0.166
Li has 12 neighbours at 3.01–3.30 Å; Zr has 8 or 12 neighbours at 2.94–3.17 Å (uncounted ones from 3.25, among them Li); Ti has 8 or 12 neighbours at 2.94–3.08 Å (uncounted ones from 3.11, among them Li).
Volume 20.30 Å³/atom. Energy +4.9 meV/atom.

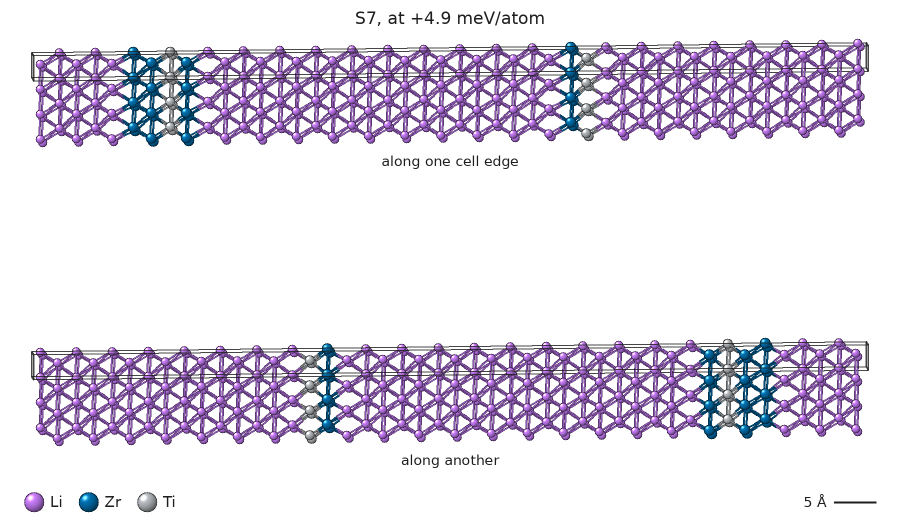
S7, at +4.9 meV/atom, seen along one cell edge (above) and along another (below), with its smallest cell outlined.

S8, with 46 atoms in the cell that was calculated:
P1; a 3.023, b 5.880, c 54.623, α 89.6, β 89.2, γ 75.3
Li 0.065 0.089 0.821
Li 0.682 0.938 0.695
Li 0.922 0.074 0.258
Li 0.103 0.427 0.693
Li 0.263 0.478 0.080
Li 0.656 0.589 0.253
Li 0.398 0.709 0.567
Li 0.527 0.961 0.086
Li 0.093 0.492 0.523
Li 0.650 0.714 0.039
Li 0.630 0.593 0.345
Li 0.438 0.306 0.864
Li 0.187 0.741 0.950
Li 0.535 0.840 0.298
Li 0.128 0.732 0.129
Li 0.058 0.817 0.210
Li 0.031 0.174 0.740
Li 0.094 0.429 0.607
Li 0.560 0.964 0.993
Li 0.811 0.524 0.907
Li 0.784 0.619 0.827
Li 0.377 0.652 0.736
Li 0.675 0.944 0.608
Li 0.388 0.688 0.651
Li 0.404 0.398 0.784
Li 0.322 0.286 0.215
Li 0.768 0.192 0.562
Li 0.863 0.263 0.124
Li 0.408 0.955 0.519
Li 0.925 0.185 0.039
Li 0.905 0.065 0.341
Li 0.161 0.838 0.870
Li 0.910 0.272 0.955
Li 0.262 0.365 0.299
Li 0.465 0.038 0.166
Li 0.723 0.512 0.172
Li 0.706 0.872 0.778
Li 0.877 0.185 0.651
Li 0.284 0.482 0.999
Li 0.537 0.054 0.913
Zr 0.758 0.257 0.477
Zr 0.005 0.817 0.394
Zr 0.030 0.732 0.470
Zr 0.273 0.293 0.387
Ti 0.376 0.049 0.435
Ti 0.657 0.501 0.429
Li has 11 to 13 neighbours at 2.88–3.51 Å (uncounted ones from 3.22); Zr has 8 or 9 neighbours at 2.97–3.13 Å (uncounted ones from 3.15, among them Li); Ti has 12 neighbours at 2.97–3.14 Å.
Volume 20.41 Å³/atom. Energy +4.9 meV/atom.

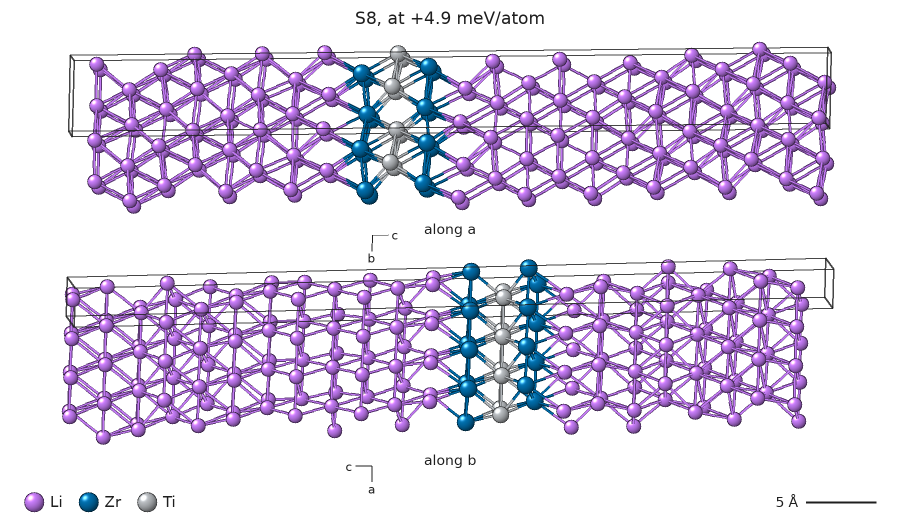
S8, at +4.9 meV/atom, seen along a (above) and along b (below), with its conventional cell outlined.

S9, with 46 atoms in the cell that was calculated:
P1; a 3.127, b 5.833, c 52.883, α 89.0, β 90.0, γ 74.5
Li 0.876 0.810 0.063
Li 0.985 0.588 0.703
Li 0.001 0.558 0.210
Li 0.494 0.573 0.101
Li 0.808 0.938 0.837
Li 0.881 0.796 0.562
Li 0.220 0.118 0.299
Li 0.594 0.368 0.747
Li 0.106 0.347 0.353
Li 0.393 0.775 0.165
Li 0.202 0.152 0.792
Li 0.704 0.149 0.691
Li 0.325 0.907 0.440
Li 0.489 0.578 0.605
Li 0.715 0.128 0.396
Li 0.935 0.688 0.484
Li 0.098 0.362 0.648
Li 0.099 0.358 0.857
Li 0.272 0.015 0.518
Li 0.611 0.339 0.255
Li 0.169 0.223 0.074
Li 0.309 0.940 0.733
Li 0.287 0.987 0.225
Li 0.785 0.991 0.121
Li 0.086 0.388 0.142
Li 0.155 0.248 0.571
Li 0.497 0.565 0.310
Li 0.909 0.737 0.774
Li 0.831 0.896 0.343
Li 0.685 0.191 0.183
Li 0.507 0.541 0.815
Li 0.375 0.808 0.659
Li 0.052 0.453 0.431
Li 0.718 0.122 0.894
Li 0.442 0.675 0.387
Li 0.662 0.234 0.474
Li 0.765 0.028 0.615
Li 0.425 0.708 0.884
Li 0.545 0.469 0.527
Li 0.891 0.779 0.267
Zr 0.275 0.011 0.016
Zr 0.051 0.457 0.931
Zr 0.544 0.474 0.027
Zr 0.320 0.920 0.941
Ti 0.939 0.682 0.983
Ti 0.655 0.249 0.975
Li has 10 to 14 neighbours at 2.82–3.95 Å (uncounted ones from 3.20); Zr has 10 or 11 neighbours at 3.00–3.14 Å (uncounted ones from 3.22); Ti has 12 neighbours at 2.93–3.21 Å.
Volume 20.20 Å³/atom. Energy +5.1 meV/atom.

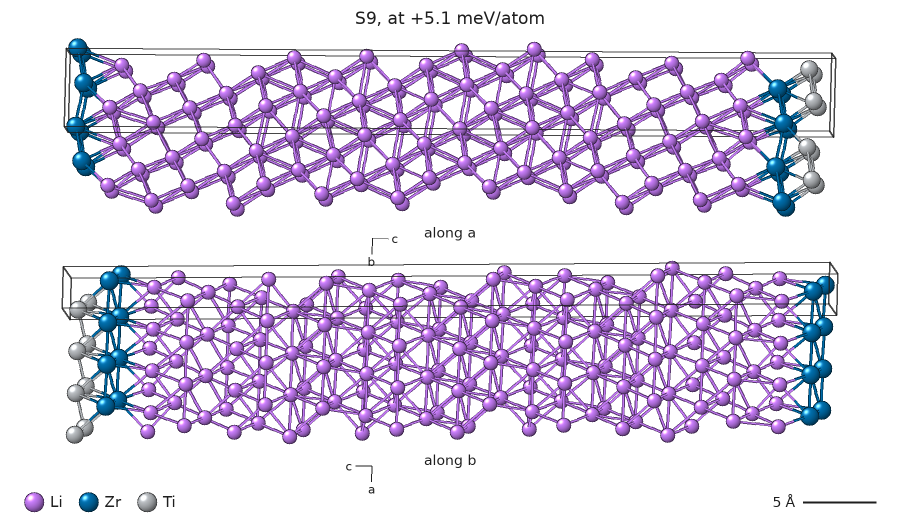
S9, at +5.1 meV/atom, seen along a (above) and along b (below), with its conventional cell outlined.

S10, with 46 atoms in the cell that was calculated:
P1; a 3.077, b 5.300, c 57.748, α 90.0, β 90.0, γ 90.0
Li 0.455 0.067 0.422
Li 0.958 0.901 0.378
Li 0.455 0.398 0.551
Li 0.955 0.579 0.119
Li 0.456 0.072 0.854
Li 0.455 0.413 0.074
Li 0.457 0.060 0.594
Li 0.455 0.075 0.206
Li 0.455 0.400 0.724
Li 0.456 0.415 0.897
Li 0.454 0.064 0.508
Li 0.456 0.730 0.465
Li 0.456 0.402 0.292
Li 0.954 0.237 0.249
Li 0.958 0.223 0.638
Li 0.457 0.060 0.681
Li 0.955 0.575 0.206
Li 0.456 0.741 0.162
Li 0.455 0.407 0.810
Li 0.454 0.069 0.767
Li 0.957 0.567 0.422
Li 0.959 0.566 0.335
Li 0.956 0.898 0.551
Li 0.955 0.918 0.075
Li 0.956 0.573 0.853
Li 0.458 0.401 0.378
Li 0.957 0.560 0.594
Li 0.454 0.737 0.249
Li 0.955 0.900 0.724
Li 0.955 0.901 0.898
Li 0.955 0.564 0.508
Li 0.955 0.230 0.465
Li 0.459 0.066 0.335
Li 0.957 0.901 0.292
Li 0.458 0.723 0.638
Li 0.957 0.559 0.681
Li 0.956 0.242 0.162
Li 0.456 0.081 0.119
Li 0.956 0.909 0.810
Li 0.954 0.569 0.767
Zr 0.955 0.904 0.984
Zr 0.955 0.256 0.028
Zr 0.955 0.258 0.942
Zr 0.455 0.749 0.029
Ti 0.455 0.742 0.942
Ti 0.455 0.416 0.984
Li has 12 neighbours at 3.00–3.26 Å; Zr has 9 or 12 neighbours at 2.97–3.15 Å (uncounted ones from 3.16); Ti has 9 or 12 neighbours at 2.97–3.14 Å (uncounted ones from 3.09, among them Li).
Volume 20.47 Å³/atom. Energy +5.2 meV/atom.

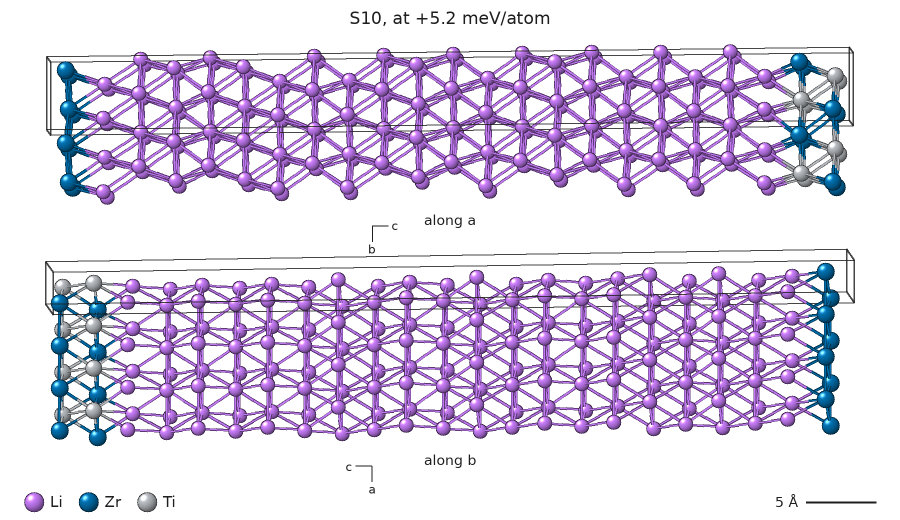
S10, at +5.2 meV/atom, seen along a (above) and along b (below), with its conventional cell outlined.

S11, with 46 atoms in the cell that was calculated:
P1; a 3.068, b 3.069, c 115.541, α 89.3, β 89.2, γ 60.0
Li 0.961 0.110 0.693
Li 0.880 0.034 0.912
Li 0.049 0.148 0.585
Li 0.698 0.807 0.607
Li 0.550 0.699 0.890
Li 0.198 0.361 0.977
Li 0.764 0.822 0.520
Li 0.869 0.030 0.956
Li 0.417 0.487 0.542
Li 0.580 0.724 0.802
Li 0.662 0.797 0.650
Li 0.014 0.137 0.628
Li 0.734 0.819 0.563
Li 0.209 0.367 0.934
Li 0.310 0.454 0.672
Li 0.253 0.398 0.780
Li 0.614 0.765 0.715
Li 0.594 0.740 0.758
Li 0.937 0.087 0.736
Li 0.863 0.022 0.999
Li 0.222 0.262 0.193
Li 0.839 0.841 0.412
Li 0.205 0.325 0.085
Li 0.872 0.980 0.107
Li 0.181 0.182 0.390
Li 0.460 0.493 0.477
Li 0.531 0.683 0.020
Li 0.142 0.161 0.455
Li 0.201 0.342 0.042
Li 0.877 0.879 0.301
Li 0.879 0.955 0.150
Li 0.207 0.302 0.128
Li 0.870 0.999 0.063
Li 0.491 0.500 0.434
Li 0.552 0.608 0.171
Li 0.549 0.553 0.279
Li 0.889 0.917 0.215
Li 0.885 0.896 0.258
Li 0.221 0.240 0.236
Li 0.111 0.157 0.499
Zr 0.223 0.372 0.867
Zr 0.238 0.385 0.825
Zr 0.522 0.523 0.367
Zr 0.536 0.537 0.325
Ti 0.564 0.713 0.846
Ti 0.862 0.864 0.346
Li has 12 neighbours at 3.04–3.23 Å; Zr has 9 neighbours at 3.00–3.07 Å; Ti has 12 neighbours at 3.00–3.07 Å.
Volume 20.48 Å³/atom. Energy +5.2 meV/atom.

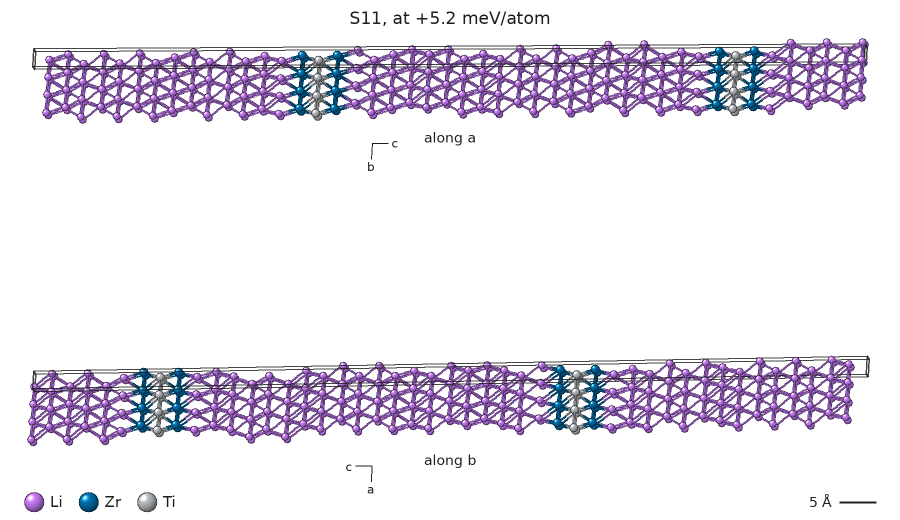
S11, at +5.2 meV/atom, seen along a (above) and along b (below), with its conventional cell outlined.

S12, with 46 atoms in the cell that was calculated:
P1; a 3.076, b 5.300, c 57.782, α 91.8, β 90.0, γ 90.0
Li 0.104 0.233 0.421
Li 0.605 0.387 0.378
Li 0.106 0.930 0.551
Li 0.609 0.621 0.118
Li 0.109 0.015 0.853
Li 0.110 0.762 0.074
Li 0.106 0.607 0.594
Li 0.108 0.159 0.205
Li 0.107 0.642 0.724
Li 0.110 0.699 0.897
Li 0.105 0.254 0.507
Li 0.105 0.908 0.464
Li 0.108 0.194 0.291
Li 0.607 0.012 0.248
Li 0.606 0.453 0.637
Li 0.107 0.297 0.680
Li 0.609 0.659 0.205
Li 0.109 0.476 0.162
Li 0.109 0.665 0.810
Li 0.108 0.317 0.767
Li 0.605 0.733 0.421
Li 0.607 0.042 0.335
Li 0.605 0.430 0.551
Li 0.610 0.267 0.074
Li 0.610 0.514 0.853
Li 0.105 0.887 0.378
Li 0.606 0.107 0.594
Li 0.108 0.512 0.248
Li 0.608 0.141 0.723
Li 0.611 0.187 0.898
Li 0.605 0.754 0.507
Li 0.605 0.408 0.464
Li 0.107 0.542 0.335
Li 0.608 0.694 0.291
Li 0.105 0.953 0.637
Li 0.607 0.797 0.680
Li 0.608 0.976 0.162
Li 0.110 0.120 0.118
Li 0.608 0.166 0.810
Li 0.608 0.817 0.767
Zr 0.610 0.219 0.983
Zr 0.610 0.586 0.027
Zr 0.610 0.559 0.942
Zr 0.110 0.079 0.029
Ti 0.110 0.043 0.942
Ti 0.110 0.731 0.984
Li has 12 neighbours at 3.01–3.25 Å; Zr has 9 or 12 neighbours at 2.97–3.16 Å (uncounted ones from 3.15); Ti has 9 or 12 neighbours at 2.97–3.14 Å (uncounted ones from 3.09, among them Li).
Volume 20.46 Å³/atom. Energy +5.3 meV/atom.

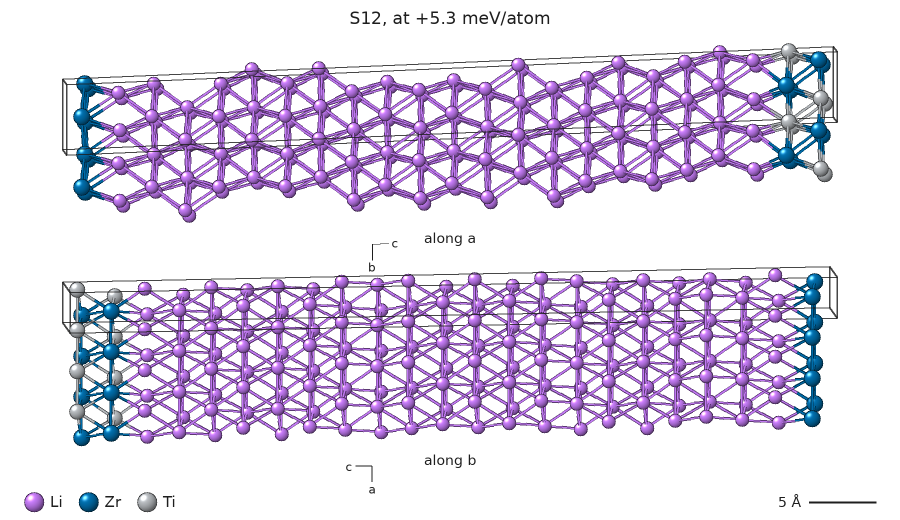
S12, at +5.3 meV/atom, seen along a (above) and along b (below), with its conventional cell outlined.

S13, with 46 atoms in the cell that was calculated:
P1; a 3.073, b 5.856, c 53.976, α 89.9, β 90.0, γ 74.8
Li 0.306 0.333 0.935
Li 0.434 0.089 0.288
Li 0.401 0.142 0.799
Li 0.919 0.106 0.893
Li 0.256 0.435 0.158
Li 0.267 0.419 0.453
Li 0.620 0.713 0.713
Li 0.041 0.871 0.244
Li 0.565 0.821 0.634
Li 0.794 0.355 0.842
Li 0.648 0.654 0.201
Li 0.094 0.768 0.324
Li 0.779 0.390 0.547
Li 0.877 0.202 0.410
Li 0.172 0.606 0.591
Li 0.387 0.174 0.504
Li 0.486 0.985 0.367
Li 0.521 0.902 0.151
Li 0.657 0.636 0.497
Li 0.011 0.928 0.756
Li 0.578 0.786 0.929
Li 0.702 0.551 0.280
Li 0.740 0.466 0.764
Li 0.185 0.572 0.885
Li 0.523 0.896 0.850
Li 0.607 0.740 0.418
Li 0.958 0.036 0.677
Li 0.308 0.334 0.237
Li 0.227 0.499 0.670
Li 0.132 0.679 0.807
Li 0.915 0.116 0.194
Li 0.826 0.306 0.331
Li 0.440 0.068 0.583
Li 0.128 0.686 0.108
Li 0.833 0.284 0.626
Li 0.048 0.852 0.540
Li 0.217 0.523 0.374
Li 0.865 0.214 0.114
Li 0.997 0.957 0.461
Li 0.349 0.251 0.720
Zr 0.698 0.548 0.983
Zr 0.079 0.785 0.027
Zr 0.960 0.024 0.975
Zr 0.750 0.442 0.063
Ti 0.352 0.238 0.019
Ti 0.477 0.989 0.069
Li has 8 or 12 neighbours at 3.00–3.23 Å (uncounted ones from 3.09); Zr has 8 to 12 neighbours at 2.95–3.16 Å (uncounted ones from 3.18); Ti has 8 or 12 neighbours at 2.95–3.12 Å (uncounted ones from 3.13, among them Li).
Volume 20.38 Å³/atom. Energy +5.4 meV/atom.

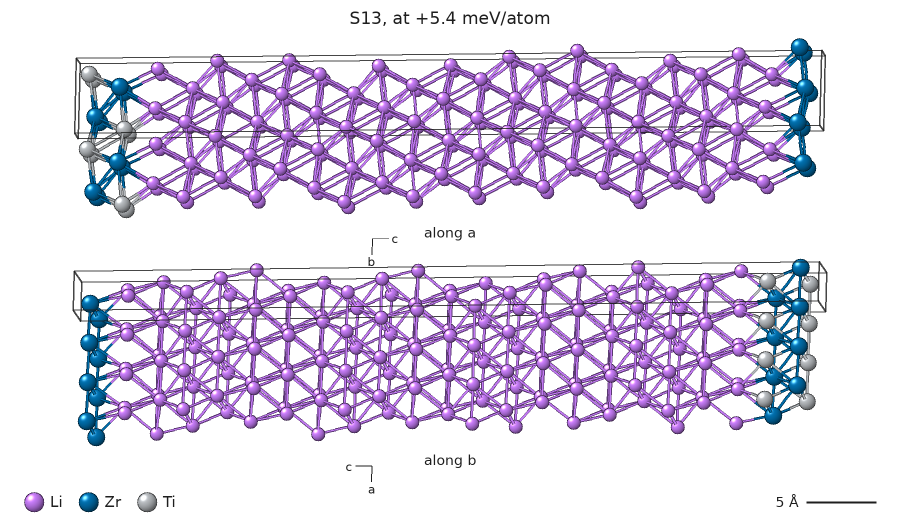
S13, at +5.4 meV/atom, seen along a (above) and along b (below), with its conventional cell outlined.

S14, with 46 atoms in the cell that was calculated:
P1; a 3.067, b 3.069, c 115.547, α 89.3, β 89.3, γ 60.0
Li 0.499 0.185 0.308
Li 0.160 0.960 0.089
Li 0.473 0.109 0.416
Li 0.816 0.456 0.394
Li 0.834 0.617 0.111
Li 0.813 0.647 0.024
Li 0.104 0.745 0.480
Li 0.150 0.975 0.045
Li 0.451 0.089 0.459
Li 0.820 0.586 0.199
Li 0.830 0.484 0.351
Li 0.490 0.134 0.372
Li 0.130 0.764 0.437
Li 0.822 0.633 0.067
Li 0.166 0.835 0.329
Li 0.494 0.237 0.221
Li 0.832 0.533 0.286
Li 0.830 0.558 0.243
Li 0.499 0.211 0.264
Li 0.144 0.988 0.002
Li 0.203 0.996 0.808
Li 0.702 0.356 0.588
Li 0.486 0.334 0.916
Li 0.825 0.671 0.894
Li 0.012 0.684 0.610
Li 0.408 0.055 0.524
Li 0.810 0.659 0.981
Li 0.728 0.379 0.545
Li 0.478 0.327 0.959
Li 0.969 0.656 0.699
Li 0.844 0.673 0.851
Li 0.166 0.007 0.873
Li 0.814 0.666 0.937
Li 0.049 0.702 0.567
Li 0.521 0.336 0.829
Li 0.280 0.995 0.721
Li 0.892 0.657 0.786
Li 0.930 0.658 0.743
Li 0.579 0.320 0.765
Li 0.756 0.399 0.502
Zr 0.499 0.275 0.134
Zr 0.489 0.261 0.176
Zr 0.664 0.341 0.634
Zr 0.648 0.328 0.676
Ti 0.827 0.602 0.155
Ti 0.323 0.000 0.655
Li has 12 neighbours at 3.04–3.24 Å; Zr has 9 neighbours at 3.00–3.07 Å; Ti has 12 neighbours at 3.00–3.07 Å.
Volume 20.48 Å³/atom. Energy +5.4 meV/atom.

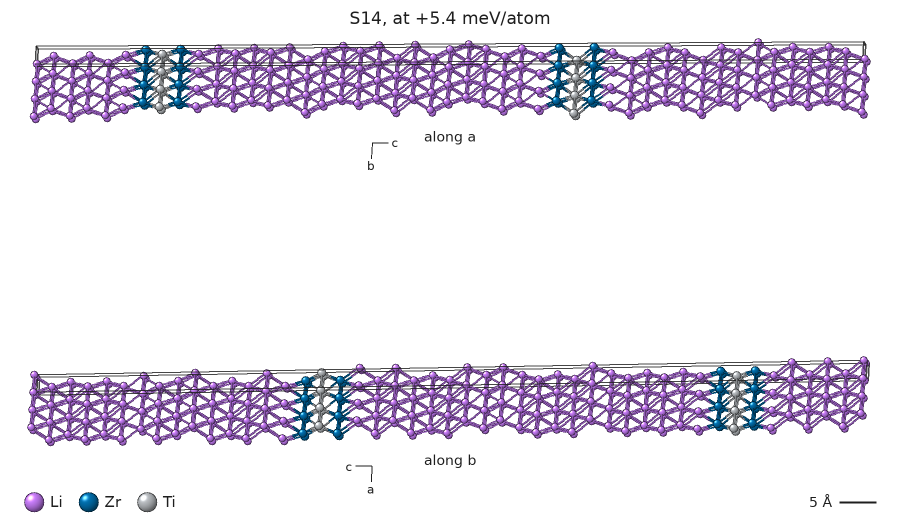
S14, at +5.4 meV/atom, seen along a (above) and along b (below), with its conventional cell outlined.

S15, with 23 atoms in the cell that was calculated:
P1; a 3.068, b 3.068, c 57.776, α 88.5, β 88.5, γ 60.1
Li 0.272 0.958 0.037
Li 0.816 0.502 0.426
Li 0.173 0.858 0.340
Li 0.440 0.117 0.556
Li 0.923 0.609 0.081
Li 0.660 0.342 0.860
Li 0.496 0.178 0.383
Li 0.757 0.439 0.599
Li 0.211 0.893 0.210
Li 0.372 0.059 0.729
Li 0.788 0.469 0.513
Li 0.469 0.153 0.469
Li 0.854 0.533 0.297
Li 0.531 0.212 0.254
Li 0.076 0.760 0.642
Li 0.724 0.409 0.686
Li 0.891 0.576 0.167
Li 0.574 0.257 0.124
Li 0.342 0.021 0.815
Li 0.690 0.373 0.772
Zr 0.953 0.637 0.990
Zr 0.981 0.664 0.906
Ti 0.302 0.985 0.948
Li has 12 neighbours at 3.05–3.24 Å; Zr has 9 neighbours at 3.00–3.07 Å; Ti has 12 neighbours at 3.00–3.07 Å.
Volume 20.48 Å³/atom. Energy +5.5 meV/atom.

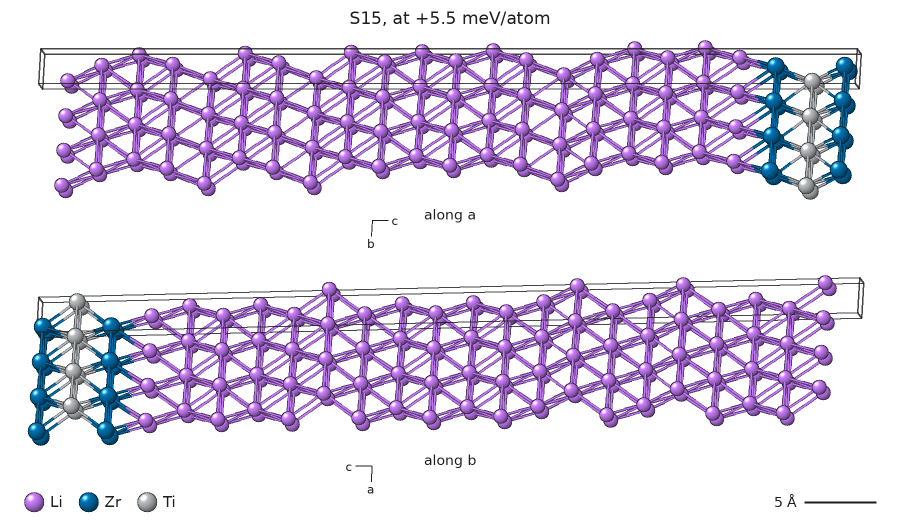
S15, at +5.5 meV/atom, seen along a (above) and along b (below), with its conventional cell outlined.

S16, with 46 atoms in the cell that was calculated:
P1; a 3.068, b 3.068, c 115.572, α 90.8, β 90.0, γ 120.0
Li 0.617 0.810 0.307
Li 0.567 0.726 0.088
Li 0.002 0.544 0.415
Li 0.322 0.193 0.393
Li 0.902 0.393 0.110
Li 0.215 0.053 0.023
Li 0.046 0.599 0.480
Li 0.558 0.723 0.045
Li 0.698 0.914 0.458
Li 0.257 0.105 0.199
Li 0.633 0.831 0.350
Li 0.977 0.511 0.372
Li 0.350 0.228 0.437
Li 0.230 0.059 0.067
Li 0.291 0.154 0.329
Li 0.596 0.777 0.221
Li 0.944 0.466 0.286
Li 0.266 0.119 0.243
Li 0.604 0.792 0.264
Li 0.545 0.714 0.002
Li 0.520 0.586 0.807
Li 0.117 0.706 0.588
Li 0.533 0.667 0.915
Li 0.865 0.319 0.894
Li 0.798 0.063 0.610
Li 0.409 0.307 0.523
Li 0.876 0.373 0.980
Li 0.756 0.992 0.545
Li 0.539 0.694 0.959
Li 0.833 0.134 0.699
Li 0.860 0.288 0.850
Li 0.529 0.639 0.872
Li 0.870 0.347 0.937
Li 0.436 0.348 0.566
Li 0.190 0.937 0.829
Li 0.174 0.824 0.721
Li 0.849 0.231 0.786
Li 0.844 0.182 0.742
Li 0.513 0.542 0.764
Li 0.728 0.953 0.501
Zr 0.572 0.736 0.133
Zr 0.586 0.762 0.175
Zr 0.476 0.418 0.633
Zr 0.490 0.448 0.675
Ti 0.913 0.416 0.154
Ti 0.149 0.767 0.654
Li has 12 neighbours at 3.04–3.24 Å; Zr has 9 neighbours at 3.00–3.07 Å; Ti has 12 neighbours at 3.00–3.07 Å.
Volume 20.48 Å³/atom. Energy +5.7 meV/atom.

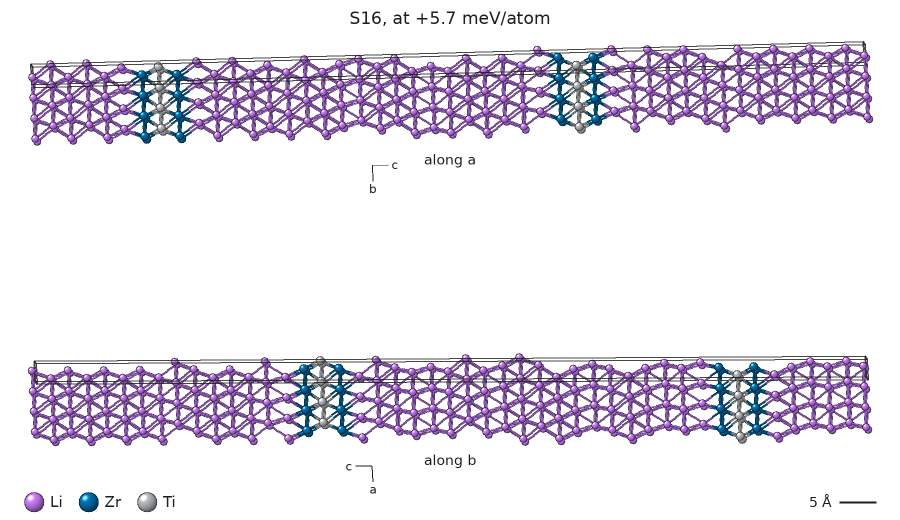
S16, at +5.7 meV/atom, seen along a (above) and along b (below), with its conventional cell outlined.

S17, with 46 atoms in the cell that was calculated:
P1; a 3.078, b 5.294, c 57.802, α 89.1, β 88.5, γ 90.0
Li 0.600 0.129 0.429
Li 0.645 0.151 0.342
Li 0.534 0.445 0.558
Li 0.777 0.547 0.083
Li 0.386 0.067 0.861
Li 0.122 0.304 0.385
Li 0.514 0.103 0.601
Li 0.711 0.187 0.213
Li 0.451 0.425 0.731
Li 0.365 0.406 0.904
Li 0.556 0.115 0.515
Li 0.578 0.458 0.472
Li 0.667 0.497 0.299
Li 0.189 0.342 0.256
Li 0.993 0.264 0.645
Li 0.472 0.095 0.688
Li 0.733 0.533 0.170
Li 0.255 0.376 0.127
Li 0.407 0.409 0.817
Li 0.429 0.081 0.774
Li 0.099 0.630 0.428
Li 0.145 0.651 0.342
Li 0.035 0.945 0.558
Li 0.277 0.053 0.082
Li 0.886 0.569 0.860
Li 0.622 0.804 0.385
Li 0.014 0.603 0.601
Li 0.211 0.688 0.213
Li 0.951 0.924 0.731
Li 0.864 0.892 0.906
Li 0.056 0.614 0.515
Li 0.078 0.958 0.472
Li 0.167 0.997 0.299
Li 0.689 0.842 0.256
Li 0.493 0.764 0.645
Li 0.972 0.595 0.688
Li 0.233 0.032 0.170
Li 0.756 0.877 0.126
Li 0.907 0.911 0.817
Li 0.929 0.581 0.774
Zr 0.822 0.879 0.991
Zr 0.800 0.225 0.035
Zr 0.843 0.242 0.949
Zr 0.300 0.717 0.036
Ti 0.343 0.726 0.950
Ti 0.322 0.391 0.991
Li has 12 neighbours at 3.00–3.27 Å; Zr has 9 or 12 neighbours at 2.97–3.15 Å (uncounted ones from 3.20); Ti has 9 or 12 neighbours at 2.97–3.14 Å (uncounted ones from 3.09, among them Li).
Volume 20.46 Å³/atom. Energy +5.9 meV/atom.

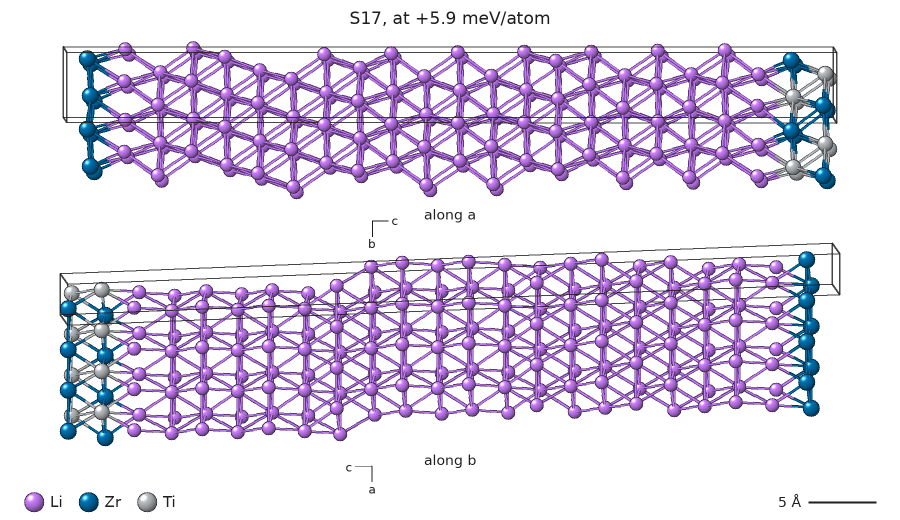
S17, at +5.9 meV/atom, seen along a (above) and along b (below), with its conventional cell outlined.

S18, with 46 atoms in the cell that was calculated:
P1; a 3.069, b 5.863, c 53.834, α 90.1, β 90.0, γ 105.2
Li 0.748 0.606 0.055
Li 0.609 0.353 0.704
Li 0.320 0.731 0.227
Li 0.875 0.847 0.105
Li 0.792 0.710 0.831
Li 0.138 0.379 0.097
Li 0.103 0.300 0.314
Li 0.002 0.137 0.747
Li 0.222 0.547 0.365
Li 0.927 0.947 0.183
Li 0.398 0.925 0.790
Li 0.947 0.030 0.668
Li 0.998 0.113 0.451
Li 0.166 0.463 0.581
Li 0.610 0.331 0.408
Li 0.386 0.895 0.495
Li 0.556 0.246 0.625
Li 0.522 0.167 0.843
Li 0.047 0.217 0.531
Li 0.711 0.515 0.270
Li 0.480 0.063 0.060
Li 0.339 0.813 0.711
Li 0.050 0.193 0.234
Li 0.535 0.167 0.140
Li 0.266 0.627 0.148
Li 0.437 0.001 0.574
Li 0.832 0.763 0.321
Li 0.733 0.597 0.755
Li 0.494 0.084 0.357
Li 0.659 0.410 0.191
Li 0.125 0.377 0.798
Li 0.217 0.568 0.660
Li 0.270 0.651 0.444
Li 0.905 0.929 0.883
Li 0.882 0.868 0.401
Li 0.658 0.433 0.487
Li 0.827 0.784 0.617
Li 0.191 0.504 0.875
Li 0.776 0.679 0.538
Li 0.441 0.978 0.278
Zr 0.354 0.822 0.007
Zr 0.580 0.278 0.919
Zr 0.970 0.056 0.962
Zr 0.095 0.301 0.014
Ti 0.703 0.521 0.969
Ti 0.306 0.729 0.928
Li has 11 to 13 neighbours at 2.89–4.15 Å (uncounted ones from 3.28); Zr has 8 to 12 neighbours at 2.97–3.16 Å (uncounted ones from 3.17); Ti has 11 or 12 neighbours at 2.94–3.14 Å (uncounted ones from 3.15).
Volume 20.33 Å³/atom. Energy +5.9 meV/atom.

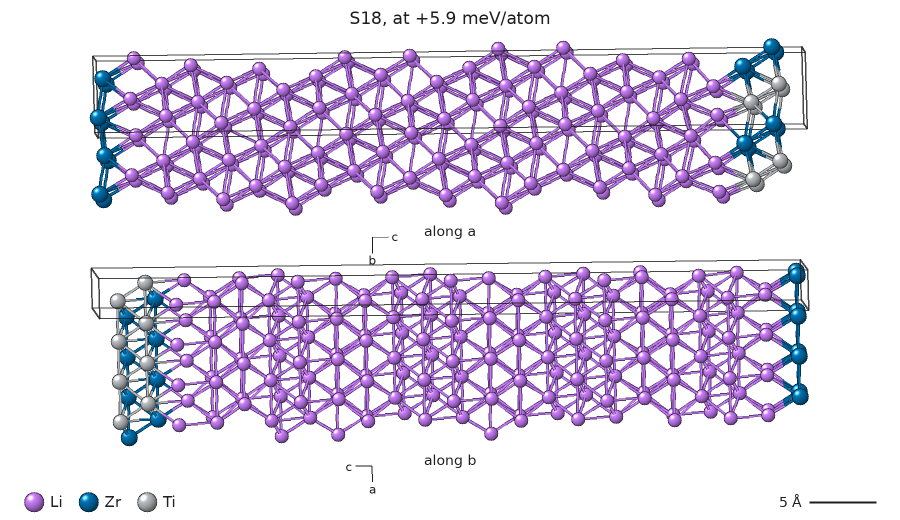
S18, at +5.9 meV/atom, seen along a (above) and along b (below), with its conventional cell outlined.

S19, with 46 atoms in the cell that was calculated:
P1; a 3.076, b 5.294, c 57.864, α 92.6, β 91.4, γ 90.0
Li 0.986 0.139 0.572
Li 0.044 0.181 0.659
Li 0.904 0.414 0.443
Li 0.177 0.972 0.918
Li 0.770 0.923 0.140
Li 0.516 0.324 0.616
Li 0.881 0.058 0.399
Li 0.117 0.245 0.788
Li 0.818 0.328 0.270
Li 0.757 0.233 0.097
Li 0.929 0.099 0.486
Li 0.957 0.455 0.529
Li 0.072 0.536 0.702
Li 0.596 0.390 0.745
Li 0.359 0.201 0.356
Li 0.838 0.015 0.313
Li 0.635 0.428 0.831
Li 0.155 0.610 0.874
Li 0.785 0.282 0.183
Li 0.800 0.969 0.226
Li 0.486 0.639 0.572
Li 0.544 0.681 0.659
Li 0.404 0.914 0.443
Li 0.677 0.468 0.919
Li 0.271 0.425 0.140
Li 0.016 0.824 0.615
Li 0.381 0.558 0.399
Li 0.617 0.745 0.788
Li 0.318 0.828 0.270
Li 0.256 0.742 0.095
Li 0.429 0.599 0.486
Li 0.457 0.955 0.529
Li 0.572 0.036 0.702
Li 0.096 0.890 0.745
Li 0.859 0.701 0.356
Li 0.338 0.515 0.313
Li 0.135 0.927 0.831
Li 0.655 0.111 0.874
Li 0.285 0.782 0.183
Li 0.299 0.469 0.227
Zr 0.219 0.003 0.009
Zr 0.199 0.334 0.966
Zr 0.239 0.377 0.051
Zr 0.698 0.826 0.964
Ti 0.738 0.863 0.051
Ti 0.719 0.515 0.009
Li has 12 neighbours at 3.02–3.27 Å; Zr has 9 to 12 neighbours at 2.96–3.16 Å (uncounted ones from 3.16); Ti has 9 or 12 neighbours at 2.96–3.14 Å (uncounted ones from 3.08, among them Li).
Volume 20.46 Å³/atom. Energy +5.9 meV/atom.

S20, with 46 atoms in the cell that was calculated:
P1; a 3.064, b 5.861, c 53.937, α 90.1, β 90.0, γ 105.2
Li 0.146 0.372 0.947
Li 0.268 0.643 0.298
Li 0.574 0.250 0.776
Li 0.027 0.144 0.896
Li 0.099 0.291 0.170
Li 0.762 0.606 0.907
Li 0.790 0.687 0.689
Li 0.877 0.859 0.255
Li 0.669 0.441 0.638
Li 0.967 0.034 0.819
Li 0.487 0.073 0.212
Li 0.929 0.963 0.334
Li 0.887 0.876 0.551
Li 0.714 0.529 0.421
Li 0.276 0.659 0.595
Li 0.497 0.094 0.508
Li 0.320 0.747 0.378
Li 0.369 0.825 0.161
Li 0.837 0.774 0.472
Li 0.182 0.469 0.732
Li 0.428 0.938 0.940
Li 0.539 0.181 0.291
Li 0.842 0.789 0.768
Li 0.361 0.814 0.862
Li 0.632 0.360 0.854
Li 0.448 0.992 0.429
Li 0.059 0.224 0.682
Li 0.148 0.396 0.247
Li 0.400 0.904 0.646
Li 0.235 0.572 0.811
Li 0.761 0.615 0.204
Li 0.660 0.426 0.342
Li 0.617 0.339 0.559
Li 0.988 0.056 0.119
Li 0.008 0.122 0.602
Li 0.227 0.556 0.515
Li 0.054 0.210 0.385
Li 0.710 0.505 0.125
Li 0.107 0.311 0.465
Li 0.450 0.006 0.725
Zr 0.329 0.739 0.079
Zr 0.933 0.947 0.034
Zr 0.812 0.704 0.985
Zr 0.599 0.277 0.071
Ti 0.201 0.481 0.027
Ti 0.551 0.181 0.993
Li has 11 or 12 neighbours at 2.92–3.26 Å (uncounted ones from 3.22); Zr has 8 to 12 neighbours at 2.99–3.18 Å (uncounted ones from 3.15); Ti has 9 or 12 neighbours at 2.94–3.18 Å (uncounted ones from 3.08, among them Li).
Volume 20.32 Å³/atom. Energy +6.1 meV/atom.

S21, with 23 atoms in the cell that was calculated:
P1; a 3.066, b 3.069, c 57.822, α 89.9, β 90.0, γ 60.0
Li 0.230 0.113 0.615
Li 0.932 0.830 0.176
Li 0.215 0.121 0.831
Li 0.881 0.779 0.788
Li 0.263 0.175 0.220
Li 0.256 0.143 0.047
Li 0.571 0.468 0.960
Li 0.930 0.813 0.090
Li 0.228 0.131 0.917
Li 0.262 0.164 0.398
Li 0.884 0.773 0.701
Li 0.216 0.108 0.744
Li 0.886 0.792 0.874
Li 0.266 0.154 0.133
Li 0.555 0.443 0.658
Li 0.586 0.491 0.442
Li 0.906 0.784 0.572
Li 0.914 0.812 0.485
Li 0.244 0.131 0.528
Li 0.914 0.806 0.003
Zr 0.596 0.510 0.267
Zr 0.596 0.507 0.351
Ti 0.929 0.843 0.309
Li has 12 neighbours at 3.04–3.24 Å; Zr has 9 neighbours at 3.00–3.07 Å; Ti has 12 neighbours at 3.00–3.07 Å.
Volume 20.49 Å³/atom. Energy +6.1 meV/atom.

S22, with 46 atoms in the cell that was calculated:
P1; a 3.019, b 5.898, c 54.374, α 90.6, β 90.0, γ 104.7
Li 0.553 0.435 0.820
Li 0.101 0.549 0.697
Li 0.583 0.469 0.259
Li 0.364 0.082 0.690
Li 0.879 0.048 0.080
Li 0.321 0.935 0.253
Li 0.181 0.723 0.561
Li 0.142 0.567 0.086
Li 0.783 0.945 0.518
Li 0.257 0.812 0.039
Li 0.776 0.925 0.345
Li 0.951 0.219 0.863
Li 0.478 0.254 0.955
Li 0.183 0.692 0.302
Li 0.755 0.796 0.129
Li 0.711 0.711 0.210
Li 0.498 0.334 0.740
Li 0.309 0.978 0.610
Li 0.134 0.562 0.993
Li 0.085 0.472 0.912
Li 0.291 0.903 0.826
Li 0.761 0.867 0.733
Li 0.576 0.511 0.604
Li 0.704 0.764 0.654
Li 0.894 0.118 0.783
Li 0.976 0.244 0.216
Li 0.919 0.195 0.568
Li 0.490 0.264 0.124
Li 0.532 0.411 0.523
Li 0.525 0.340 0.039
Li 0.540 0.390 0.340
Li 0.689 0.687 0.869
Li 0.743 0.785 0.950
Li 0.933 0.162 0.295
Li 0.101 0.489 0.167
Li 0.365 0.020 0.173
Li 0.157 0.651 0.777
Li 0.968 0.296 0.647
Li 0.873 0.044 0.998
Li 0.348 0.002 0.906
Zr 0.144 0.646 0.476
Zr 0.141 0.636 0.387
Zr 0.373 0.156 0.471
Zr 0.368 0.148 0.392
Ti 0.738 0.855 0.432
Ti 0.973 0.383 0.432
Li has 11 to 13 neighbours at 2.89–3.29 Å; Zr has 8 or 9 neighbours at 2.85–3.23 Å (uncounted ones from 3.18, among them Li); Ti has 11 or 13 neighbours at 2.85–3.13 Å.
Volume 20.35 Å³/atom. Energy +6.1 meV/atom.

S23, with 46 atoms in the cell that was calculated:
P1; a 3.078, b 5.289, c 57.850, α 87.5, β 88.5, γ 89.9
Li 0.031 0.862 0.572
Li 0.976 0.821 0.658
Li 0.101 0.586 0.442
Li 0.800 0.353 0.919
Li 0.194 0.076 0.140
Li 0.506 0.678 0.615
Li 0.121 0.943 0.399
Li 0.876 0.756 0.788
Li 0.155 0.672 0.269
Li 0.212 0.767 0.097
Li 0.081 0.903 0.485
Li 0.055 0.546 0.529
Li 0.941 0.467 0.701
Li 0.405 0.612 0.745
Li 0.637 0.800 0.356
Li 0.147 0.986 0.312
Li 0.849 0.399 0.831
Li 0.320 0.541 0.874
Li 0.179 0.715 0.183
Li 0.168 0.031 0.226
Li 0.531 0.362 0.572
Li 0.476 0.321 0.658
Li 0.600 0.086 0.442
Li 0.301 0.860 0.918
Li 0.695 0.574 0.139
Li 0.006 0.178 0.615
Li 0.621 0.443 0.399
Li 0.376 0.256 0.788
Li 0.655 0.172 0.269
Li 0.714 0.250 0.094
Li 0.581 0.403 0.485
Li 0.555 0.046 0.529
Li 0.441 0.967 0.701
Li 0.905 0.112 0.745
Li 0.137 0.300 0.356
Li 0.646 0.486 0.312
Li 0.348 0.898 0.831
Li 0.821 0.042 0.874
Li 0.679 0.217 0.183
Li 0.669 0.531 0.226
Zr 0.253 0.806 0.008
Zr 0.778 0.669 0.963
Zr 0.733 0.625 0.052
Zr 0.277 0.179 0.965
Ti 0.235 0.132 0.050
Ti 0.753 0.310 0.010
Li has 7 or 12 neighbours at 2.98–3.30 Å (uncounted ones from 3.14); Zr has 9 or 12 neighbours at 3.01–3.22 Å (uncounted ones from 3.14); Ti has 9 or 12 neighbours at 2.89–3.22 Å (uncounted ones from 3.11, among them Li).
Volume 20.45 Å³/atom. Energy +6.3 meV/atom.

S24, with 46 atoms in the cell that was calculated:
P1; a 3.065, b 3.065, c 115.594, α 89.2, β 89.3, γ 60.0
Li 0.595 0.136 0.690
Li 0.190 0.740 0.931
Li 0.608 0.141 0.582
Li 0.273 0.806 0.604
Li 0.865 0.415 0.910
Li 0.497 0.042 0.996
Li 0.950 0.478 0.496
Li 0.173 0.719 0.975
Li 0.612 0.146 0.539
Li 0.236 0.785 0.799
Li 0.266 0.808 0.647
Li 0.602 0.140 0.625
Li 0.276 0.810 0.560
Li 0.515 0.064 0.953
Li 0.931 0.473 0.668
Li 0.909 0.457 0.777
Li 0.256 0.799 0.712
Li 0.248 0.795 0.755
Li 0.584 0.132 0.733
Li 0.152 0.696 0.018
Li 0.717 0.243 0.190
Li 0.306 0.827 0.387
Li 0.436 0.970 0.104
Li 0.207 0.756 0.887
Li 0.283 0.812 0.517
Li 0.625 0.150 0.453
Li 0.807 0.349 0.039
Li 0.296 0.819 0.431
Li 0.461 0.000 0.061
Li 0.333 0.855 0.299
Li 0.412 0.940 0.147
Li 0.758 0.289 0.126
Li 0.115 0.652 0.083
Li 0.633 0.155 0.409
Li 0.064 0.591 0.169
Li 0.009 0.531 0.277
Li 0.372 0.896 0.212
Li 0.352 0.873 0.255
Li 0.695 0.218 0.234
Li 0.289 0.814 0.474
Zr 0.549 0.098 0.864
Zr 0.894 0.444 0.822
Zr 0.979 0.500 0.364
Zr 0.993 0.514 0.322
Ti 0.222 0.771 0.843
Ti 0.320 0.841 0.343
Li has 12 neighbours at 3.04–3.21 Å; Zr has 9 neighbours at 3.01–3.07 Å; Ti has 12 neighbours at 3.01–3.07 Å.
Volume 20.45 Å³/atom. Energy +6.3 meV/atom.

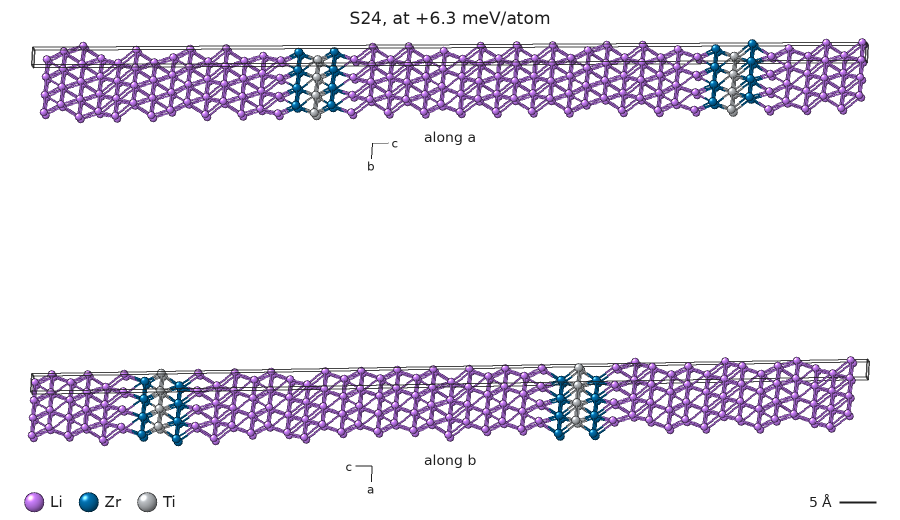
S24, at +6.3 meV/atom, seen along a (above) and along b (below), with its conventional cell outlined.

S79, with 46 atoms in the cell that was calculated:
P1; a 3.145, b 5.156, c 58.204, α 89.5, β 88.5, γ 90.0
Li 0.239 0.447 0.040
Li 0.552 0.064 0.391
Li 0.596 0.036 0.302
Li 0.980 0.622 0.558
Li 0.719 0.571 0.084
Li 0.323 0.744 0.864
Li 0.058 0.562 0.382
Li 0.460 0.635 0.602
Li 0.144 0.405 0.212
Li 0.887 0.889 0.734
Li 0.500 0.599 0.514
Li 0.033 0.075 0.435
Li 0.515 0.087 0.479
Li 0.119 0.032 0.258
Li 0.936 0.627 0.647
Li 0.414 0.750 0.691
Li 0.666 0.555 0.170
Li 0.193 0.704 0.127
Li 0.841 0.883 0.820
Li 0.364 0.746 0.777
Li 0.740 0.947 0.040
Li 0.539 0.573 0.426
Li 0.578 0.550 0.339
Li 0.477 0.124 0.565
Li 0.219 0.071 0.084
Li 0.823 0.244 0.864
Li 0.073 0.051 0.347
Li 0.957 0.136 0.608
Li 0.643 0.909 0.213
Li 0.387 0.391 0.735
Li 0.996 0.102 0.522
Li 0.020 0.585 0.470
Li 0.099 0.535 0.296
Li 0.621 0.530 0.254
Li 0.434 0.129 0.650
Li 0.913 0.256 0.692
Li 0.166 0.053 0.170
Li 0.693 0.204 0.127
Li 0.342 0.383 0.820
Li 0.864 0.245 0.777
Zr 0.761 0.595 0.994
Zr 0.802 0.604 0.910
Zr 0.261 0.095 0.994
Zr 0.302 0.104 0.910
Ti 0.282 0.461 0.952
Ti 0.782 0.961 0.952
Li has 11 to 13 neighbours at 2.92–3.44 Å; Zr has 9 neighbours at 2.98–3.15 Å (uncounted ones from 3.19, among them Li); Ti has 12 neighbours at 2.98–3.15 Å.
Volume 20.51 Å³/atom. Energy +8.2 meV/atom.

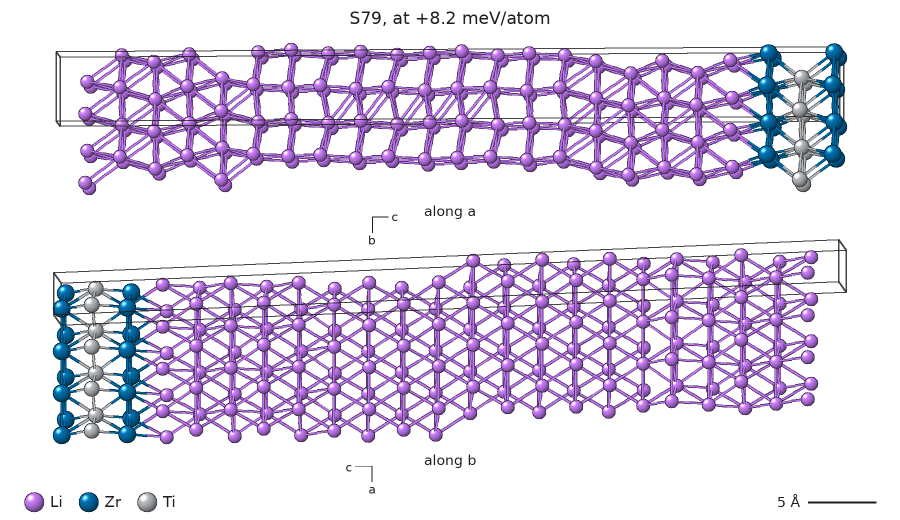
S79, at +8.2 meV/atom, seen along a (above) and along b (below), with its conventional cell outlined.

The lowest state's formation energy from the elements is 0.022 eV per atom. It lies at +22.3 meV/atom against the lowest mixture of the competing phases that were tried. At 0 K in this potential, Li20Zr2Ti is unstable against decomposition into Zr, Li and Ti. In this potential, at 100, 200, 300, 450, 600, 750 and 900 K Li20Zr2Ti is unstable, and would split into Li, Ti and Zr.
